# Growing a film: the amorphous limit and substrates: CsAlSnAs2, polymorph F1

The nominal charges in CsAlSnAs2 are Cs +1, Al +3, Sn +2 and As -3.

Five copies of S1, of 100 atoms each, were melted in the learned potential at 2500 K, which is superheated and no melting point, and held there for 8 ps. Each liquid was relaxed as it stood, and also cooled from 1875 to 500 K at 43 K/ps and then relaxed.

To melt it, the crystal was expanded and heated in steps. The slowest element's mean square displacement in each step, as the median of the five, and then in each held liquid over its second half:
```
1200 K  0.23 Å²
1600 K  0.34 Å²
2000 K  1.35 Å²
2500 K  11.94 Å²
in the liquids: 30.9 25.4 24.1 18.4 24.8 Å²
```

Energies in meV/atom at 0 K. Strongest Bragg peak (S1 has 1.00; above 0.5 not counted as a glass). Share of the nominal anions bonded to another one.
```
melt  quench   E - E(S1)  V/V(S1)  Bragg peak  paired anions
   1  at once     +288.8     1.07        0.56           0.60  crystallised, left out
   2  at once     +284.0     1.04        0.23           0.50
   3  at once     +291.0     1.12        0.20           0.53
   4  at once     +294.1     1.09        0.18           0.70
   5  at once     +272.8     1.09        0.21           0.60
   1  cooled      +202.8     1.11        0.23           0.45
   2  cooled      +181.8     1.08        0.23           0.28
   3  cooled      +172.6     1.08        0.18           0.25
   4  cooled      +160.4     1.06        0.22           0.28
   5  cooled      +197.0     1.10        0.22           0.25
at once: 4 glasses, lowest +272.8, mean +285.5, standard deviation 9.4
cooled: 5 glasses, lowest +160.4, mean +182.9, standard deviation 17.4
```

The samples are small and were cooled in picoseconds, so a real amorphous film would lie lower, and the limit is an upper bound. The standard deviation is between melts, and leaves out the error of the potential. Only lattices were compared, with nothing calculated of the interface or of reactions at it. Matches in large cells often arise by chance. The glasses have more bonds between anions than the crystal, so they aren't quite the same compound in another arrangement.

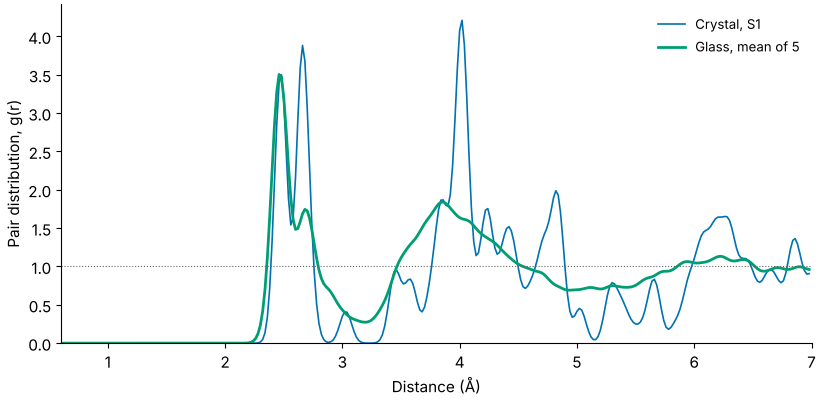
The pair distribution of all atoms in S1 and in the cooled glasses, broadened by 0.05 Å.

Each close polymorph's matches follow. Planes are indexed in the conventional cell on the first line, and a positive strain stretches the film.

```
F1: C2/m, a b c 19.343 4.066 16.651, angles 90.0 111.6 90.0, from DFT, at this ordering's positions with shared sites taken as one
substrate  face        film plane  cells, film:substrate  area (Å²)  film's strains (%)
LiF        (0 0 1)     (0 0 1)                       1:5       39.5  +2.81 -2.18
GaAs       (1 1 0)     (1 0 0)                       1:3       67.7  +1.78 -1.75
Ge         (1 1 0)     (1 0 0)                       1:3       67.8  +1.87 -1.67
KTaO3      (1 1 0)     (1 0 0)                       1:3       67.3  +1.46 -2.06
InP        (0 0 1)     (1 0 0)                       1:4       69.3  +2.38 -0.01
MgO        (0 0 1)     (1 0 0)                       1:8       70.1  +2.97 +0.57
substrates that match: 6 of 29
```

```
S168: C2/m, a b c 15.636 4.032 10.396, angles 90.0 111.8 90.0, from DFT
substrate  face        film plane  cells, film:substrate  area (Å²)  film's strains (%)
Ge         (1 1 1)     (2 0 -1)                      1:3       41.5  -0.46 -0.85
GaAs       (1 1 1)     (2 0 -1)                      1:3       41.5  -0.55 -0.94
LiF        (0 0 1)     (0 0 1)                       2:8       63.3  +1.74 -1.37
KTaO3      (0 0 1)     (0 0 1)                       2:4       63.4  +1.87 -1.25
NaCl       (0 0 1)     (0 0 1)                       2:4       61.6  +0.42 -2.66
substrates that match: 5 of 29
```

```
S306: C2/m, a b c 15.127 4.024 10.012, angles 90.0 93.2 90.0, from DFT
substrate  face        film plane  cells, film:substrate  area (Å²)  film's strains (%)
Ge         (0 0 1)     (1 0 0)                       2:5       79.9  -0.17 -0.65
GaAs       (0 0 1)     (1 0 0)                       2:5       79.8  -0.25 -0.74
KTaO3      (0 0 1)     (1 0 0)                       2:5       79.3  -0.57 -1.06
LiF        (0 0 1)     (1 0 0)                      2:10       79.1  -0.69 -1.18
NaCl       (0 0 1)     (1 0 0)                       2:5       77.0  -1.99 -2.46
SiC        (0 0 0 1)   (2 0 -1)                     2:12       98.2  +1.59 -1.57
substrates that match: 7 of 29, the first 6 shown
```

```
F2: P2_1/m, a b c 11.056 4.087 13.642, angles 90.0 93.8 90.0, from DFT, at this ordering's positions with shared sites taken as one
substrate  face        film plane  cells, film:substrate  area (Å²)  film's strains (%)
GaAs       (1 1 0)     (0 0 1)                       1:2       45.1  +2.19 -2.26
Ge         (1 1 0)     (0 0 1)                       1:2       45.2  +2.28 -2.18
KTaO3      (1 1 0)     (0 0 1)                       1:2       44.8  +1.86 -2.57
InP        (0 0 1)     (1 0 -1)                      1:4       69.3  +1.85 -1.97
MgO        (0 0 1)     (1 0 -1)                      1:8       70.1  +2.44 -1.40
SiC        (0 0 0 1)   (0 0 1)                      2:11       90.0  +2.48 -2.81
substrates that match: 8 of 29, the first 6 shown
```

```
F3: P2_1/m, a b c 12.097 4.020 12.590, angles 90.0 94.2 90.0, from DFT, at this ordering's positions with shared sites taken as one
substrate  face        film plane  cells, film:substrate  area (Å²)  film's strains (%)
Ge         (0 0 1)     (0 0 1)                       1:3       48.0  -0.53 -0.85
GaAs       (0 0 1)     (0 0 1)                       1:3       47.9  -0.62 -0.93
KTaO3      (0 0 1)     (0 0 1)                       1:3       47.6  -0.94 -1.25
LiF        (0 0 1)     (0 0 1)                       1:6       47.5  -1.06 -1.37
NaCl       (0 0 1)     (0 0 1)                       1:3       46.2  -2.35 -2.65
MgAl2O4    (0 0 1)     (0 0 1)                       2:3       97.5  +0.31 -0.00
substrates that match: 7 of 29, the first 6 shown
```

```
S49: C2/m, a b c 23.699 4.016 16.965, angles 90.0 130.5 90.0, from DFT
substrate  face        film plane  cells, film:substrate  area (Å²)  film's strains (%)
Ge         (1 1 0)     (1 0 0)                       1:3       67.8  -0.02 -0.45
GaAs       (1 1 0)     (1 0 0)                       1:3       67.7  -0.10 -0.53
KTaO3      (1 1 0)     (1 0 0)                       1:3       67.3  -0.42 -0.85
SrTiO3     (1 1 0)     (1 0 0)                       1:3       64.4  -2.55 -2.96
LiF        (0 0 1)     (0 0 1)                      2:12       94.9  +0.69 -0.97
NaCl       (0 0 1)     (0 0 1)                       2:6       92.4  -0.62 -2.26
substrates that match: 7 of 29, the first 6 shown
```

```
S53: P2/m, a b c 16.730 4.034 19.196, angles 90.0 107.6 90.0, from DFT
substrate  face        film plane  cells, film:substrate  area (Å²)  film's strains (%)
KTaO3      (1 1 0)     (0 0 1)                       1:3       67.3  +0.98 -1.29
GaAs       (1 1 0)     (0 0 1)                       1:3       67.7  +1.31 -0.97
Ge         (1 1 0)     (0 0 1)                       1:3       67.8  +1.39 -0.88
NaCl       (0 0 1)     (1 0 0)                       1:5       77.0  +2.24 -2.69
substrates that match: 4 of 29
```

```
S506: Pnma, a b c 9.953 4.054 15.042, angles 90.0 90.0 90.0, from DFT
substrate  face        film plane  cells, film:substrate  area (Å²)  film's strains (%)
InP        (1 1 0)     (1 0 1)                       1:3       73.5  +2.67 -2.09
Ge         (0 0 1)     (0 0 1)                       2:5       79.9  +0.42 -1.39
GaAs       (0 0 1)     (0 0 1)                       2:5       79.8  +0.34 -1.47
KTaO3      (0 0 1)     (0 0 1)                       2:5       79.3  +0.01 -1.79
LiF        (0 0 1)     (0 0 1)                      2:10       79.1  -0.11 -1.91
substrates that match: 5 of 29
```

```
S57: Pm, a b c 13.727 4.060 33.167, angles 90.0 97.2 90.0, from DFT
substrate  face        film plane  cells, film:substrate  area (Å²)  film's strains (%)
Ge         (1 1 1)     (0 0 1)                       1:4       55.4  +0.90 -1.53
GaAs       (1 1 1)     (0 0 1)                       1:4       55.3  +0.81 -1.62
CdTe       (1 1 1)     (0 0 1)                       2:6      110.6  +0.81 -1.62
KTaO3      (0 0 1)     (0 0 1)                       2:7      111.0  +1.53 -1.93
LiF        (0 0 1)     (0 0 1)                      2:14      110.7  +1.41 -2.05
SiC        (0 0 0 1)   (0 0 1)                      2:14      114.6  +2.62 +0.15
substrates that match: 6 of 29
```

```
S58: Pm, a b c 11.130 4.061 40.819, angles 90.0 97.1 90.0, from DFT
substrate  face        film plane  cells, film:substrate  area (Å²)  film's strains (%)
Ge         (1 1 0)     (0 0 1)                       1:2       45.2  +1.60 -1.54
GaAs       (1 1 0)     (0 0 1)                       1:2       45.1  +1.52 -1.63
KTaO3      (1 1 0)     (0 0 1)                       1:2       44.8  +1.19 -1.94
SiC        (0 0 0 1)   (0 0 1)                      2:11       90.0  +2.46 -2.81
InP        (1 1 1)     (0 0 1)                       2:6       90.0  +2.50 -2.83
CdTe       (1 1 0)     (0 0 1)                       2:3       90.3  +1.52 -1.63
substrates that match: 7 of 29, the first 6 shown
```

```
S63: Cm, a b c 23.516 4.041 17.010, angles 90.0 129.8 90.0, from DFT
substrate  face        film plane  cells, film:substrate  area (Å²)  film's strains (%)
Ge         (1 1 0)     (1 0 0)                       1:3       67.8  -0.28 -1.07
GaAs       (1 1 0)     (1 0 0)                       1:3       67.7  -0.36 -1.15
KTaO3      (1 1 0)     (1 0 0)                       1:3       67.3  -0.68 -1.47
InP        (0 0 1)     (1 0 0)                       1:4       69.3  +3.00 -2.12
LiF        (0 0 1)     (0 0 1)                      2:12       94.9  +1.47 -1.59
NaCl       (0 0 1)     (0 0 1)                       2:6       92.4  +0.15 -2.87
substrates that match: 6 of 29
```

Those substrates' conventional cells, in Å, as relaxed in r²SCAN+rVV10:
```
LiF      Fm-3m     3.977 3.977 3.977
GaAs     F-43m     5.649 5.649 5.649
Ge       Fd-3m     5.654 5.654 5.654
KTaO3    Pm-3m     3.982 3.982 3.982
InP      F-43m     5.887 5.887 5.887
MgO      Fm-3m     4.187 4.187 4.187
NaCl     Fm-3m     5.551 5.551 5.551
SiC      P6_3mc    3.074 3.074 10.063
MgAl2O4  Fd-3m     8.064 8.064 8.064
SrTiO3   Pm-3m     3.897 3.897 3.897
CdTe     F-43m     6.523 6.523 6.523
```
